# Photoelasticity: TaBi6SbF40, polymorph F1

The nominal charges in TaBi6SbF40 are Ta +5, Bi +5, Sb +5 and F -1.

## Ordering F1-3 (Cm)

It stands for 36% of the polymorph at 300 K. Its modes are its own, so what follows isn't averaged with other orderings.

The modes are from r²SCAN+rVV10, and the response to a field from r²SCAN, in our DFT code.

A strain changes the refractive indices. The photoelastic tensor p is the slope of the inverse of ε∞ against the strain.

The relaxed cell was strained in each of the six ways, in both senses, with the atoms held at their fractional places. The stress in GPa, positive in tension, and the forces in eV/Å are from r²SCAN+rVV10 on a mesh of 4×4×3 k-points. ε∞ is from r²SCAN on a mesh of 3×3×2. Shears are engineering strains, and tensors are listed as xx, yy, zz, yz, xz and xy. Our DFT code returned:

```
strain xx +1%
stress 1.6172 1.1181 0.7108 0.0000 -0.1679 0.0000
ε∞ 2.593311 2.611032 2.560418 0.000000 -0.000492 0.000000
F1 0.02170 -0.00042 -0.00871
F2 0.02259 -0.00120 -0.01018
F3 0.15075 -0.12589 -0.06290
F4 0.16130 0.12749 -0.06653
F5 -0.04319 -0.00899 -0.05256
F6 -0.04761 0.00790 -0.05711
F7 -0.09747 0.10717 0.03091
F8 -0.09821 -0.10804 0.03252
F9 -0.04319 0.00899 -0.05256
F10 0.04688 0.01050 0.06039
F11 -0.16454 -0.12792 0.06543
F12 0.16130 -0.12749 -0.06653
F13 0.13990 0.12932 -0.03816
F14 0.07081 0.00000 0.09117
F15 -0.03965 0.00000 -0.03544
F16 -0.12512 0.00000 -0.14747
F17 0.16839 0.17084 -0.05793
F18 0.02170 0.00042 -0.00871
F19 -0.09747 -0.10717 0.03091
F20 -0.05858 -0.02531 0.01870
F21 -0.16261 -0.12624 0.05979
F22 -0.16454 0.12792 0.06543
F23 -0.05858 0.02531 0.01870
F24 -0.04620 -0.01353 0.01298
F25 0.06844 0.00000 0.09356
F26 0.06143 0.00000 0.05933
F27 0.04688 -0.01050 0.06039
F28 0.04432 0.00733 0.05600
F29 -0.04761 -0.00790 -0.05711
F30 0.04432 -0.00733 0.05600
F31 -0.16261 0.12624 0.05979
F32 0.15075 0.12589 -0.06290
F33 0.06651 0.00000 0.09129
F34 0.16839 -0.17084 -0.05793
F35 -0.08593 0.00000 -0.10567
F36 -0.04084 0.00000 -0.04148
F37 0.02259 0.00120 -0.01018
F38 0.13990 -0.12932 -0.03816
F39 -0.04620 0.01353 0.01298
F40 -0.09821 0.10804 0.03252
Sb1 -0.00823 0.00000 0.05188
Ta1 -0.03342 0.00000 0.09972
Bi1 -0.02136 0.00000 -0.05307
Bi2 -0.03140 0.00000 -0.04282
Bi3 0.00881 0.12971 -0.01477
Bi4 0.00881 -0.12971 -0.01477
Bi5 0.01314 -0.11761 0.00164
Bi6 0.01314 0.11761 0.00164

strain xx -1%
stress -1.6862 -1.2065 -0.7708 0.0000 0.1830 0.0000
ε∞ 2.566364 2.596501 2.554859 0.000000 0.004197 0.000000
F1 -0.02568 -0.00301 0.00994
F2 -0.02612 0.00266 0.01052
F3 -0.15519 0.13364 0.06720
F4 -0.16845 -0.13738 0.07031
F5 0.04357 0.00939 0.05375
F6 0.04729 -0.00818 0.05988
F7 0.09882 -0.11116 -0.03274
F8 0.09934 0.11220 -0.03207
F9 0.04357 -0.00939 0.05375
F10 -0.04753 -0.01067 -0.06284
F11 0.17009 0.13611 -0.06972
F12 -0.16845 0.13738 0.07031
F13 -0.14363 -0.13574 0.03965
F14 -0.07199 0.00000 -0.09674
F15 0.04121 0.00000 0.03633
F16 0.12907 0.00000 0.15171
F17 -0.17309 -0.17996 0.06102
F18 -0.02568 0.00301 0.00994
F19 0.09882 0.11116 -0.03274
F20 0.06382 0.02901 -0.02008
F21 0.17014 0.13408 -0.06443
F22 0.17009 -0.13611 -0.06972
F23 0.06382 -0.02901 -0.02008
F24 0.04980 0.01778 -0.01361
F25 -0.06711 0.00000 -0.09821
F26 -0.06322 0.00000 -0.06499
F27 -0.04753 0.01067 -0.06284
F28 -0.04442 -0.00800 -0.05769
F29 0.04729 0.00818 0.05988
F30 -0.04442 0.00800 -0.05769
F31 0.17014 -0.13408 -0.06443
F32 -0.15519 -0.13364 0.06720
F33 -0.06822 0.00000 -0.09483
F34 -0.17309 0.17996 0.06102
F35 0.08847 0.00000 0.11163
F36 0.04375 0.00000 0.04090
F37 -0.02612 -0.00266 0.01052
F38 -0.14363 0.13574 0.03965
F39 0.04980 -0.01778 -0.01361
F40 0.09934 -0.11220 -0.03207
Sb1 0.00224 0.00000 -0.04909
Ta1 0.02590 0.00000 -0.10027
Bi1 0.03025 0.00000 0.05064
Bi2 0.03874 0.00000 0.04648
Bi3 -0.00722 -0.14462 0.01544
Bi4 -0.00722 0.14462 0.01544
Bi5 -0.01607 0.12926 -0.00129
Bi6 -0.01607 -0.12926 -0.00129

strain yy +1%
stress 1.1159 1.8485 0.3292 0.0000 -0.4125 0.0000
ε∞ 2.583456 2.618120 2.558403 0.000000 -0.000848 0.000000
F1 0.00252 -0.02537 -0.00086
F2 0.00366 0.01731 -0.00250
F3 0.11724 -0.13045 -0.05709
F4 0.11342 0.11649 -0.05426
F5 -0.00646 0.00727 -0.01035
F6 -0.00800 -0.00916 -0.01065
F7 -0.14059 0.20789 0.05626
F8 -0.14089 -0.20640 0.05631
F9 -0.00646 -0.00727 -0.01035
F10 0.00711 -0.00411 0.00956
F11 -0.11597 -0.11955 0.05592
F12 0.11342 -0.11649 -0.05426
F13 0.15689 0.24082 -0.06393
F14 -0.00082 0.00000 -0.00021
F15 0.00195 0.00000 0.00387
F16 -0.01518 0.00000 -0.03967
F17 0.19319 0.29453 -0.08548
F18 0.00252 0.02537 -0.00086
F19 -0.14059 -0.20789 0.05626
F20 -0.02899 -0.02727 0.01398
F21 -0.11443 -0.12427 0.05111
F22 -0.11597 0.11955 0.05592
F23 -0.02899 0.02727 0.01398
F24 -0.02628 -0.00915 0.01347
F25 0.01739 0.00000 0.02925
F26 0.00293 0.00000 0.01000
F27 0.00711 0.00411 0.00956
F28 0.00591 -0.00550 0.00833
F29 -0.00800 0.00916 -0.01065
F30 0.00591 0.00550 0.00833
F31 -0.11443 0.12427 0.05111
F32 0.11724 0.13045 -0.05709
F33 -0.00224 0.00000 -0.00122
F34 0.19319 -0.29453 -0.08548
F35 -0.00603 0.00000 -0.01132
F36 0.00227 0.00000 0.00147
F37 0.00366 -0.01731 -0.00250
F38 0.15689 -0.24082 -0.06393
F39 -0.02628 0.00915 0.01347
F40 -0.14089 0.20640 0.05631
Sb1 -0.14515 0.00000 0.05382
Ta1 -0.20785 0.00000 0.09456
Bi1 0.14620 0.00000 -0.05287
Bi2 0.14346 0.00000 -0.05409
Bi3 0.01429 0.03525 -0.00804
Bi4 0.01429 -0.03525 -0.00804
Bi5 -0.00108 -0.04880 0.01144
Bi6 -0.00108 0.04880 0.01144

strain yy -1%
stress -1.2089 -1.9586 -0.3654 0.0000 0.4408 0.0000
ε∞ 2.576010 2.589578 2.556658 0.000000 0.004633 0.000000
F1 -0.00269 0.02659 0.00020
F2 -0.00349 -0.01983 0.00100
F3 -0.12238 0.13351 0.06023
F4 -0.11951 -0.12020 0.05595
F5 0.00717 -0.00801 0.01075
F6 0.00802 0.01017 0.01251
F7 0.15087 -0.21783 -0.06097
F8 0.15089 0.21623 -0.05863
F9 0.00717 0.00801 0.01075
F10 -0.00820 0.00478 -0.01054
F11 0.12051 0.12188 -0.05843
F12 -0.11951 0.12020 0.05595
F13 -0.16854 -0.25300 0.06788
F14 -0.00054 0.00000 -0.00228
F15 -0.00083 0.00000 -0.00309
F16 0.01852 0.00000 0.03856
F17 -0.20813 -0.31013 0.09193
F18 -0.00269 -0.02659 0.00020
F19 0.15087 0.21783 -0.06097
F20 0.03117 0.02785 -0.01380
F21 0.12107 0.12659 -0.05417
F22 0.12051 -0.12188 -0.05843
F23 0.03117 -0.02785 -0.01380
F24 0.02708 0.00975 -0.01276
F25 -0.01544 0.00000 -0.03268
F26 -0.00381 0.00000 -0.01466
F27 -0.00820 -0.00478 -0.01054
F28 -0.00634 0.00555 -0.00902
F29 0.00802 -0.01017 0.01251
F30 -0.00634 -0.00555 -0.00902
F31 0.12107 -0.12659 -0.05417
F32 -0.12238 -0.13351 0.06023
F33 0.00017 0.00000 0.00072
F34 -0.20813 0.31013 0.09193
F35 0.00864 0.00000 0.01373
F36 0.00035 0.00000 -0.00233
F37 -0.00349 0.01983 0.00100
F38 -0.16854 0.25300 0.06788
F39 0.02708 -0.00975 -0.01276
F40 0.15089 -0.21623 -0.05863
Sb1 0.15642 0.00000 -0.05487
Ta1 0.22224 0.00000 -0.09820
Bi1 -0.15703 0.00000 0.05478
Bi2 -0.15663 0.00000 0.06264
Bi3 -0.01332 -0.03265 0.00867
Bi4 -0.01332 0.03265 0.00867
Bi5 -0.00020 0.04569 -0.01196
Bi6 -0.00020 -0.04569 -0.01196

strain zz +1%
stress 0.7070 0.3316 2.7148 0.0000 0.7711 0.0000
ε∞ 2.590712 2.613843 2.576861 0.000000 0.003698 0.000000
F1 0.00111 -0.00212 0.00122
F2 0.00213 0.00078 0.00030
F3 0.02903 -0.02746 -0.03399
F4 0.02780 0.02596 -0.03458
F5 -0.12178 -0.04807 -0.32326
F6 -0.12370 0.04466 -0.31518
F7 -0.01978 0.01515 0.02444
F8 -0.01855 -0.01448 0.02535
F9 -0.12178 0.04807 -0.32326
F10 0.12539 0.04999 0.31033
F11 -0.02914 -0.02630 0.03312
F12 0.02780 -0.02596 -0.03458
F13 0.03100 0.02873 -0.04155
F14 0.14316 0.00000 0.27491
F15 -0.09384 0.00000 -0.36507
F16 -0.21812 0.00000 -0.36600
F17 0.05211 0.06242 -0.04558
F18 0.00111 0.00212 0.00122
F19 -0.01978 -0.01515 0.02444
F20 -0.01580 -0.01388 0.01475
F21 -0.02451 -0.02475 0.03106
F22 -0.02914 0.02630 0.03312
F23 -0.01580 0.01388 0.01475
F24 -0.02136 -0.01751 0.01774
F25 0.09925 0.00000 0.50062
F26 0.10828 0.00000 0.41347
F27 0.12539 -0.04999 0.31033
F28 0.12436 0.04529 0.32457
F29 -0.12370 -0.04466 -0.31518
F30 0.12436 -0.04529 0.32457
F31 -0.02451 0.02475 0.03106
F32 0.02903 0.02746 -0.03399
F33 0.14392 0.00000 0.28154
F34 0.05211 -0.06242 -0.04558
F35 -0.15926 0.00000 -0.34948
F36 -0.09317 0.00000 -0.35458
F37 0.00213 -0.00078 0.00030
F38 0.03100 -0.02873 -0.04155
F39 -0.02136 0.01751 0.01774
F40 -0.01855 0.01448 0.02535
Sb1 0.04087 0.00000 -0.04335
Ta1 0.07641 0.00000 -0.10497
Bi1 -0.04186 0.00000 0.06098
Bi2 -0.03922 0.00000 0.05888
Bi3 0.00093 -0.07460 0.01351
Bi4 0.00093 0.07460 0.01351
Bi5 -0.00247 0.06801 -0.00574
Bi6 -0.00247 -0.06801 -0.00574

strain zz -1%
stress -0.7754 -0.3632 -2.9505 0.0000 -0.8682 0.0000
ε∞ 2.569031 2.593832 2.538776 0.000000 0.000311 0.000000
F1 -0.00294 0.00024 -0.00109
F2 -0.00364 -0.00070 -0.00109
F3 -0.02910 0.02785 0.03480
F4 -0.02961 -0.02801 0.03440
F5 0.13612 0.05303 0.34947
F6 0.13713 -0.04902 0.34155
F7 0.01963 -0.01497 -0.02505
F8 0.01822 0.01432 -0.02367
F9 0.13612 -0.05303 0.34947
F10 -0.13992 -0.05462 -0.33529
F11 0.02928 0.02675 -0.03352
F12 -0.02961 0.02801 0.03440
F13 -0.03171 -0.02985 0.04182
F14 -0.15769 0.00000 -0.29626
F15 0.10723 0.00000 0.39984
F16 0.24164 0.00000 0.38828
F17 -0.05397 -0.06526 0.04601
F18 -0.00294 -0.00024 -0.00109
F19 0.01963 0.01497 -0.02505
F20 0.01786 0.01497 -0.01488
F21 0.02650 0.02495 -0.03225
F22 0.02928 -0.02675 -0.03352
F23 0.01786 -0.01497 -0.01488
F24 0.02144 0.01890 -0.01706
F25 -0.11073 0.00000 -0.55155
F26 -0.12338 0.00000 -0.45576
F27 -0.13992 0.05462 -0.33529
F28 -0.13845 -0.05019 -0.35094
F29 0.13713 0.04902 0.34155
F30 -0.13845 0.05019 -0.35094
F31 0.02650 -0.02495 -0.03225
F32 -0.02910 -0.02785 0.03480
F33 -0.15945 0.00000 -0.30167
F34 -0.05397 0.06526 0.04601
F35 0.17756 0.00000 0.37711
F36 0.10799 0.00000 0.38633
F37 -0.00364 0.00070 -0.00109
F38 -0.03171 0.02985 0.04182
F39 0.02144 -0.01890 -0.01706
F40 0.01822 -0.01432 -0.02367
Sb1 -0.04562 0.00000 0.06080
Ta1 -0.08567 0.00000 0.13402
Bi1 0.04763 0.00000 -0.07923
Bi2 0.04283 0.00000 -0.07008
Bi3 0.00079 0.08184 -0.01574
Bi4 0.00079 -0.08184 -0.01574
Bi5 0.00119 -0.07649 0.00662
Bi6 0.00119 0.07649 0.00662

strain yz +2%
stress -0.0263 -0.0121 -0.0182 0.9410 0.0027 -0.8277
ε∞ 2.579891 2.604174 2.558273 0.009594 0.001920 -0.003319
F1 -0.01335 0.01115 -0.00187
F2 0.01426 0.00647 -0.00219
F3 0.10834 -0.11964 -0.07461
F4 -0.11636 -0.11817 0.07647
F5 -0.04634 -0.04998 -0.10027
F6 0.04150 -0.04713 0.09455
F7 -0.08151 0.11971 0.05878
F8 0.08162 0.11896 -0.05712
F9 0.04731 -0.04840 0.10187
F10 0.04784 0.04800 0.10354
F11 0.12312 0.12308 -0.07635
F12 0.10865 -0.11260 -0.07519
F13 -0.09577 -0.14009 0.08787
F14 0.00022 0.03208 -0.00065
F15 -0.00013 -0.03751 -0.00109
F16 0.00078 -0.06649 0.00057
F17 -0.11557 -0.17500 0.10040
F18 0.01137 0.01207 0.00172
F19 0.08567 0.12372 -0.06009
F20 0.02549 0.01767 -0.02549
F21 0.11366 0.11497 -0.07289
F22 -0.11685 0.11961 0.07434
F23 -0.02214 0.01673 0.02515
F24 0.01873 0.00410 -0.02045
F25 0.00174 0.06174 -0.00023
F26 0.00024 0.06786 -0.00162
F27 -0.04920 0.04581 -0.10635
F28 0.04116 0.04322 0.09255
F29 -0.04162 -0.04841 -0.09229
F30 -0.04138 0.04186 -0.09376
F31 -0.10635 0.11222 0.07051
F32 -0.11458 -0.12422 0.07688
F33 -0.00019 0.03083 0.00032
F34 0.10740 -0.16712 -0.09811
F35 0.00035 -0.06038 0.00198
F36 0.00056 -0.03686 -0.00182
F37 -0.01586 0.00737 0.00114
F38 0.08965 -0.13466 -0.08597
F39 -0.01679 0.00213 0.02029
F40 -0.07766 0.11504 0.05806
Sb1 -0.00058 0.11023 0.00010
Ta1 0.00001 0.19633 -0.00088
Bi1 0.00131 -0.10640 -0.00013
Bi2 0.00031 -0.11794 0.00303
Bi3 -0.26731 -0.02066 -0.16903
Bi4 0.26885 -0.01271 0.16903
Bi5 0.22892 0.02360 0.15455
Bi6 -0.22951 0.01784 -0.15526

strain yz -2%
stress -0.0263 -0.0121 -0.0182 -0.9410 0.0027 0.8277
ε∞ 2.579891 2.604174 2.558273 -0.009594 0.001920 0.003319
F1 0.01137 -0.01207 0.00172
F2 -0.01586 -0.00737 0.00114
F3 -0.11458 0.12422 0.07688
F4 0.10865 0.11260 -0.07519
F5 0.04731 0.04840 0.10187
F6 -0.04162 0.04841 -0.09229
F7 0.08567 -0.12372 -0.06009
F8 -0.07766 -0.11504 0.05806
F9 -0.04634 0.04998 -0.10027
F10 -0.04920 -0.04581 -0.10635
F11 -0.11685 -0.11961 0.07434
F12 -0.11636 0.11817 0.07647
F13 0.08965 0.13466 -0.08597
F14 0.00022 -0.03208 -0.00065
F15 -0.00013 0.03751 -0.00109
F16 0.00078 0.06649 0.00057
F17 0.10740 0.16712 -0.09811
F18 -0.01335 -0.01115 -0.00187
F19 -0.08151 -0.11971 0.05878
F20 -0.02214 -0.01673 0.02515
F21 -0.10635 -0.11222 0.07051
F22 0.12312 -0.12308 -0.07635
F23 0.02549 -0.01767 -0.02549
F24 -0.01679 -0.00213 0.02029
F25 0.00174 -0.06174 -0.00023
F26 0.00024 -0.06786 -0.00162
F27 0.04784 -0.04800 0.10354
F28 -0.04138 -0.04186 -0.09376
F29 0.04150 0.04713 0.09455
F30 0.04116 -0.04322 0.09255
F31 0.11366 -0.11497 -0.07289
F32 0.10833 0.11964 -0.07461
F33 -0.00019 -0.03083 0.00032
F34 -0.11557 0.17500 0.10040
F35 0.00035 0.06038 0.00198
F36 0.00056 0.03686 -0.00182
F37 0.01426 -0.00647 -0.00219
F38 -0.09577 0.14009 0.08787
F39 0.01873 -0.00410 -0.02045
F40 0.08162 -0.11896 -0.05712
Sb1 -0.00058 -0.11023 0.00010
Ta1 0.00001 -0.19633 -0.00088
Bi1 0.00131 0.10640 -0.00013
Bi2 0.00031 0.11794 0.00303
Bi3 0.26885 0.01271 0.16903
Bi4 -0.26731 0.02066 -0.16903
Bi5 -0.22951 -0.01784 -0.15526
Bi6 0.22892 -0.02360 0.15455

strain xz +2%
stress -0.3856 -0.8814 1.5742 0.0000 1.6561 0.0000
ε∞ 2.585741 2.608096 2.570159 0.000000 0.013454 0.000000
F1 -0.01959 -0.00390 0.01251
F2 -0.02281 0.00611 0.01434
F3 -0.14127 0.11098 0.08157
F4 -0.15062 -0.11427 0.08366
F5 -0.14157 -0.04474 -0.26155
F6 -0.14927 0.03959 -0.26223
F7 0.07549 -0.09266 -0.05307
F8 0.07592 0.08986 -0.05176
F9 -0.14157 0.04474 -0.26155
F10 0.15541 0.04809 0.26914
F11 0.14705 0.11894 -0.08275
F12 -0.15062 0.11427 0.08366
F13 -0.09110 -0.09911 0.07849
F14 0.20005 0.00000 0.28957
F15 -0.08797 0.00000 -0.20090
F16 -0.29922 0.00000 -0.34674
F17 -0.11217 -0.12231 0.08275
F18 -0.01959 0.00390 0.01251
F19 0.07549 0.09266 -0.05307
F20 0.03660 0.01588 -0.03642
F21 0.13646 0.10917 -0.07618
F22 0.14705 -0.11894 -0.08275
F23 0.03660 -0.01588 -0.03642
F24 0.02186 0.00610 -0.03047
F25 0.11603 0.00000 0.26726
F26 0.13321 0.00000 0.23327
F27 0.15541 -0.04809 0.26914
F28 0.14573 0.04058 0.26490
F29 -0.14927 -0.03959 -0.26223
F30 0.14573 -0.04058 0.26490
F31 0.13646 -0.10917 -0.07618
F32 -0.14127 -0.11098 0.08157
F33 0.20122 0.00000 0.29302
F34 -0.11217 0.12231 0.08275
F35 -0.23408 0.00000 -0.32533
F36 -0.09185 0.00000 -0.20377
F37 -0.02281 -0.00611 0.01434
F38 -0.09110 0.09911 0.07849
F39 0.02186 -0.00610 -0.03047
F40 0.07592 -0.08986 -0.05176
Sb1 0.12216 0.00000 0.10536
Ta1 0.25011 0.00000 0.08513
Bi1 -0.10940 0.00000 -0.12264
Bi2 -0.09420 0.00000 -0.11525
Bi3 -0.02342 -0.25086 -0.00490
Bi4 -0.02342 0.25086 -0.00490
Bi5 0.00426 0.20987 -0.00752
Bi6 0.00426 -0.20987 -0.00752

strain xz -2%
stress 0.3158 0.8239 -1.7021 0.0000 -1.7145 0.0000
ε∞ 2.574682 2.599635 2.545826 0.000000 -0.009502 0.000000
F1 0.01567 0.00097 -0.01218
F2 0.01923 -0.00496 -0.01483
F3 0.13716 -0.10419 -0.08010
F4 0.14422 0.10552 -0.08299
F5 0.14946 0.04834 0.28301
F6 0.15726 -0.04280 0.28599
F7 -0.07455 0.09026 0.05391
F8 -0.07518 -0.08735 0.05495
F9 0.14946 -0.04834 0.28301
F10 -0.16522 -0.05192 -0.29328
F11 -0.14195 -0.11184 0.08139
F12 0.14422 -0.10552 -0.08299
F13 0.08747 0.09465 -0.08027
F14 -0.21660 0.00000 -0.32115
F15 0.09152 0.00000 0.21234
F16 0.32877 0.00000 0.38413
F17 0.10690 0.11490 -0.08278
F18 0.01567 -0.00097 -0.01218
F19 -0.07455 -0.09026 0.05391
F20 -0.03143 -0.01304 0.03660
F21 -0.13051 -0.10363 0.07498
F22 -0.14195 0.11184 0.08139
F23 -0.03143 0.01304 0.03660
F24 -0.01848 -0.00291 0.03111
F25 -0.11532 0.00000 -0.28597
F26 -0.13883 0.00000 -0.25311
F27 -0.16522 0.05192 -0.29328
F28 -0.15360 -0.04418 -0.28712
F29 0.15726 0.04280 0.28599
F30 -0.15360 0.04418 -0.28712
F31 -0.13051 0.10363 0.07498
F32 0.13716 0.10419 -0.08010
F33 -0.21799 0.00000 -0.32256
F34 0.10690 -0.11490 -0.08278
F35 0.25308 0.00000 0.36001
F36 0.09706 0.00000 0.21438
F37 0.01923 0.00496 -0.01483
F38 0.08747 -0.09465 -0.08027
F39 -0.01848 0.00291 0.03111
F40 -0.07518 0.08735 0.05495
Sb1 -0.13981 0.00000 -0.11995
Ta1 -0.27977 0.00000 -0.10584
Bi1 0.12997 0.00000 0.13799
Bi2 0.11332 0.00000 0.13604
Bi3 0.02663 0.24757 0.00684
Bi4 0.02663 -0.24757 0.00684
Bi5 -0.00577 -0.20931 0.00661
Bi6 -0.00577 0.20931 0.00661

strain xy +2%
stress -0.0831 -0.1002 -0.0346 -0.8289 0.0310 2.5665
ε∞ 2.580164 2.603978 2.558104 -0.003057 0.002153 0.015489
F1 0.02599 -0.01904 -0.00933
F2 -0.03391 -0.01332 0.01372
F3 -0.29779 0.26391 0.11906
F4 0.27949 0.23473 -0.10606
F5 -0.01943 -0.02860 -0.04007
F6 0.01793 -0.03042 0.03689
F7 0.24769 -0.33345 -0.09538
F8 -0.22913 -0.30305 0.08299
F9 0.02110 -0.02893 0.04101
F10 0.01976 0.03079 0.03995
F11 -0.28093 -0.24127 0.11027
F12 -0.30399 0.25615 0.12010
F13 0.27658 0.33849 -0.09426
F14 -0.00058 0.01986 -0.00071
F15 0.00031 -0.01394 0.00012
F16 0.00181 -0.02577 -0.00123
F17 0.30574 0.38970 -0.11412
F18 -0.03202 -0.02003 0.01136
F19 -0.22936 -0.30457 0.08461
F20 -0.07127 -0.03736 0.02070
F21 -0.27818 -0.24229 0.10047
F22 0.30449 -0.26132 -0.12516
F23 0.08150 -0.04086 -0.02396
F24 -0.04160 0.00217 0.01163
F25 0.00046 0.03620 -0.00201
F26 -0.00072 0.02545 -0.00211
F27 -0.02156 0.03058 -0.04154
F28 0.01494 0.02752 0.03273
F29 -0.01705 -0.03026 -0.03466
F30 -0.01600 0.02803 -0.03368
F31 0.30369 -0.26274 -0.11515
F32 0.27589 0.24259 -0.10393
F33 -0.00109 0.01942 0.00016
F34 -0.33395 0.43036 0.12913
F35 0.00154 -0.03470 0.00071
F36 0.00088 -0.01354 -0.00090
F37 0.02844 -0.01080 -0.01251
F38 -0.30046 0.37184 0.10525
F39 0.04950 0.00023 -0.01363
F40 0.24744 -0.33202 -0.09141
Sb1 0.00376 -0.33910 -0.00035
Ta1 0.00600 -0.50058 -0.00228
Bi1 -0.00071 0.33634 -0.00027
Bi2 -0.00117 0.33501 0.00292
Bi3 0.31143 0.02218 -0.23388
Bi4 -0.31203 0.03340 0.23549
Bi5 -0.28595 0.00139 0.19386
Bi6 0.28252 -0.00837 -0.19452

strain xy -2%
stress -0.0831 -0.1002 -0.0346 0.8289 0.0310 -2.5665
ε∞ 2.580164 2.603978 2.558104 0.003057 0.002153 -0.015489
F1 -0.03202 0.02003 0.01136
F2 0.02844 0.01080 -0.01251
F3 0.27589 -0.24259 -0.10393
F4 -0.30399 -0.25615 0.12010
F5 0.02110 0.02893 0.04101
F6 -0.01705 0.03026 -0.03466
F7 -0.22936 0.30457 0.08461
F8 0.24744 0.33202 -0.09141
F9 -0.01943 0.02860 -0.04007
F10 -0.02156 -0.03058 -0.04154
F11 0.30449 0.26132 -0.12516
F12 0.27949 -0.23473 -0.10606
F13 -0.30046 -0.37184 0.10525
F14 -0.00058 -0.01986 -0.00071
F15 0.00031 0.01394 0.00012
F16 0.00181 0.02577 -0.00123
F17 -0.33395 -0.43036 0.12913
F18 0.02599 0.01904 -0.00933
F19 0.24769 0.33345 -0.09538
F20 0.08150 0.04086 -0.02396
F21 0.30369 0.26274 -0.11515
F22 -0.28093 0.24127 0.11027
F23 -0.07127 0.03736 0.02070
F24 0.04950 -0.00023 -0.01363
F25 0.00046 -0.03620 -0.00201
F26 -0.00072 -0.02545 -0.00211
F27 0.01976 -0.03079 0.03995
F28 -0.01600 -0.02803 -0.03368
F29 0.01793 0.03042 0.03689
F30 0.01494 -0.02752 0.03273
F31 -0.27818 0.24229 0.10047
F32 -0.29779 -0.26391 0.11906
F33 -0.00109 -0.01942 0.00016
F34 0.30574 -0.38970 -0.11412
F35 0.00154 0.03470 0.00071
F36 0.00088 0.01354 -0.00090
F37 -0.03391 0.01332 0.01372
F38 0.27658 -0.33849 -0.09426
F39 -0.04160 -0.00217 0.01163
F40 -0.22913 0.30305 0.08299
Sb1 0.00376 0.33910 -0.00035
Ta1 0.00600 0.50058 -0.00228
Bi1 -0.00071 -0.33634 -0.00027
Bi2 -0.00117 -0.33501 0.00292
Bi3 -0.31203 -0.03340 0.23549
Bi4 0.31143 -0.02218 -0.23388
Bi5 0.28252 0.00837 -0.19452
Bi6 -0.28595 -0.00139 0.19386
```

For the strain xx, ε∞ xx has the slope (2.593311 − 2.566364)/0.02 = 1.3473. The slope of the inverse is −ε∞⁻¹ (slope) ε∞⁻¹. Here and for the indices, ε∞ is the unstrained one of the permittivity's run, from a mesh of 3×3×2, whose xx, yy, zz, yz, xz and xy are 2.5821, 2.6060, 2.5605, 0.0000, 0.0011, 0.0000. With the light's pairs xx, yy, zz, yz, xz and xy as rows and the strains as columns, and averaged over the symmetry, p with the atoms held is:

```
-0.202  -0.056  -0.163   0.000  -0.041   0.000
-0.107  -0.210  -0.147   0.000  -0.031   0.000
-0.042  -0.013  -0.290   0.000  -0.093   0.000
 0.000   0.000   0.000  -0.072   0.000   0.023
 0.036   0.041  -0.025   0.000  -0.087   0.000
 0.000   0.000   0.000   0.025   0.000  -0.115
```

The strain's forces shift the atoms by the inverse of the force constants times those forces, and the Raman tensors turn the shifts into a further change of ε∞, 4π/V times their product. That adds:

```
 0.501   0.361   0.438   0.000   0.048   0.000
 0.384   0.462   0.433   0.000   0.042   0.000
 0.309   0.261   0.657   0.000   0.096   0.000
 0.000   0.000   0.000   0.077   0.000  -0.006
-0.003  -0.021   0.019   0.000   0.089   0.000
 0.000   0.000   0.000  -0.027   0.000   0.142
```

So the whole tensor is:

```
 0.299   0.305   0.275   0.000   0.007   0.000
 0.277   0.252   0.286   0.000   0.011   0.000
 0.267   0.248   0.366   0.000   0.003   0.000
 0.000   0.000   0.000   0.005   0.000   0.017
 0.033   0.020  -0.006   0.000   0.002   0.000
 0.000   0.000   0.000  -0.002   0.000   0.027
```

The strain zz was repeated from a mesh of 4×4×3, which returned these values of ε∞ for its two senses:

```
2.591739 2.614928 2.578871 0.000000 0.002845 0.000000
2.569908 2.594727 2.540720 0.000000 -0.000475 0.000000
```

Its largest entry is p₃₃ = 0.366. The entries with the atoms held miss the crystal's symmetry by up to 0.0000, the tests of the frequencies move the ions' part by up to 0.0047, and the Raman tensors' error by up to 0.0101. That repeat moves its column by up to 0.0014. In quadrature, and rounded up, that is ±0.012. The cutoff and the size of the strains weren't tested.

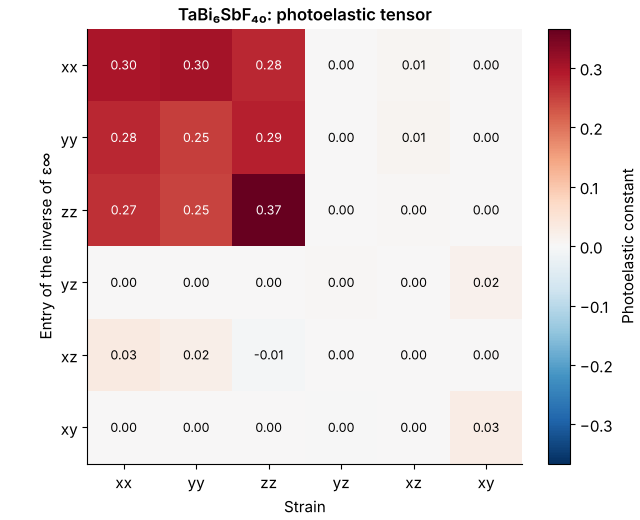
The photoelastic constants of ordering F1-3 (Cm), with the atoms free: the change of each entry of the inverse of ε∞ for each strain.

The same stresses and forces give the elastic constants in GPa, with the atoms free:

```
44.3  14.6   7.9   0.0  -1.3   0.0
14.6  49.2  10.4   0.0  -2.0   0.0
 7.9  10.4  36.1   0.0  -3.7   0.0
 0.0   0.0   0.0  16.7   0.0  -2.7
-1.3  -2.0  -3.7   0.0  13.8   0.0
 0.0   0.0   0.0  -2.7   0.0  23.8
```

Their inverse gives the strains for a pressure of 1 GPa as -1.5131, -1.1556, -2.2040, 0.0000, -0.9120, 0.0000%. Through p, ε∞ then changes by 0.09455, 0.09176 and 0.09831 along x, y and z, and over 2n that is 0.02942, 0.02842 and 0.03072 in the index for each GPa.

Sound bends light in proportion to n⁶p²/ρv³. The density ρ is 5874 kg/m³, and the speed v of a compression along each axis, taken as √(C/ρ) with that axis's own constant, is 2745, 2895 and 2478 m/s. With the light's polarisation as rows and the sound's direction as columns, the figures in 10⁻¹⁵ s³/kg are:

```
12.70  11.22  14.59
11.21   7.90  16.15
 9.82   7.22  25.17
```

That leaves out the coupling to shear waves along an axis of low symmetry.

The error bars are numerical, and rounded up. They leave out the functional's own error, which is usually the larger, and all effects of temperature.

These are this log's own runs. The modes and the unstrained crystal's tensors are from those of the earlier logs, whose wall times name their builds.

```
Our DFT code, r²SCAN+rVV10, the stress and forces of a strained cell: 48 atoms (Cm at rest), 4×4×3 k-points, 500 eV, 14 s (median of 12 runs) on one NVIDIA GB200 GPU
Our DFT code, r²SCAN, ε∞ of a strained cell: 48 atoms (Cm at rest), 3×3×2 k-points, 500 eV, 45 s (median of 12 runs) on one NVIDIA GB200 GPU
Our DFT code, r²SCAN, ε∞ of a strained cell, from a finer mesh: 48 atoms (Cm at rest), 4×4×3 k-points, 500 eV, 113 s (median of 2 runs) on one NVIDIA GB200 GPU
```
